# The orderings of KRbNb3TlO9 on framework F1

The nominal charges in KRbNb3TlO9 are K +1, Rb +1, Nb +5, Tl +1 and O -2. This lists ways in which its elements can be arranged on one framework, each relaxed, atoms and cell together. These energies come from a learned interatomic potential, not from DFT, and are for static structures at zero pressure.

Framework F1 was taken from state S1. In its cell of 60 atoms, K, Rb and Tl share sites, which gives 34650 arrangements. With the shared sites taken as alike it has space group Pm, and 4 symmetry operations map the cell on itself. 2028 distinct ones were relaxed. A lattice cluster expansion proposed most of them, by importance sampling, but every energy is the potential's own.

The mean cell, in Å and degrees: a 8.129, b 8.871, c 14.180, α 78.4, β 84.3, γ 117.3
Its other atoms, in fractional coordinates:
Nb 0.531 0.771 0.959
Nb 0.494 0.926 0.147
Nb 0.868 0.772 0.455
Nb 0.781 0.271 0.959
Nb 0.744 0.427 0.147
Nb 0.119 0.273 0.456
Nb 0.031 0.771 0.959
Nb 0.994 0.926 0.147
Nb 0.368 0.772 0.455
Nb 0.281 0.271 0.958
Nb 0.244 0.426 0.147
Nb 0.618 0.273 0.455
O 0.665 0.190 0.119
O 0.562 0.838 0.825
O 0.359 0.506 0.988
O 0.521 0.030 0.440
O 0.775 0.928 0.142
O 0.460 0.858 0.283
O 0.752 0.769 0.961
O 0.642 0.777 0.445
O 0.825 0.703 0.589
O 0.915 0.690 0.119
O 0.811 0.338 0.825
O 0.609 0.006 0.988
O 0.771 0.530 0.439
O 0.026 0.429 0.142
O 0.710 0.359 0.283
O 0.002 0.269 0.961
O 0.892 0.278 0.445
O 0.079 0.208 0.589
O 0.165 0.190 0.119
O 0.061 0.838 0.825
O 0.859 0.506 0.988
O 0.021 0.030 0.441
O 0.276 0.928 0.142
O 0.959 0.858 0.283
O 0.252 0.770 0.961
O 0.142 0.777 0.444
O 0.326 0.704 0.589
O 0.415 0.690 0.119
O 0.312 0.337 0.824
O 0.109 0.006 0.988
O 0.271 0.531 0.439
O 0.526 0.429 0.142
O 0.210 0.359 0.283
O 0.502 0.270 0.961
O 0.393 0.278 0.444
O 0.576 0.207 0.589
The shared sites:
1 0.818 0.102 0.297
2 0.715 0.599 0.802
3 0.680 0.946 0.609
4 0.068 0.601 0.297
5 0.963 0.099 0.801
6 0.930 0.445 0.608
7 0.319 0.102 0.297
8 0.214 0.600 0.800
9 0.180 0.945 0.609
10 0.569 0.602 0.296
11 0.464 0.099 0.802
12 0.432 0.446 0.609

Each line gives the elements on the shared sites in that order, the space group before relaxing if it isn't P1, the number of arrangements that symmetry makes the same as this one, the relaxed volume in Å³/atom, and the energy in meV per atom above the lowest state of KRbNb3TlO9 that the search found. These are the 100 lowest of the 2028, in no order.

Rb Rb Tl K Rb Tl K Tl Tl K K Rb, ×4, 14.51, +5.8
K Rb Rb K Tl Tl K Rb Rb K Tl Tl, ×2, 14.54, +1.8
K Rb Tl K K Tl Rb Tl Rb K Rb Tl, ×4, 14.52, +5.6
K Tl K K Rb Tl Rb Rb Tl K Rb Tl, ×4, 14.53, +5.2
Rb Tl Tl K K Tl K Rb Tl K Rb Rb, ×4, 14.52, +5.6
K Tl Rb K Rb Tl K Rb Rb K Tl Tl, ×4, 14.54, +1.4
Rb Rb Tl K Rb K K Tl Tl K Rb Tl, ×4, 14.53, +5.3
K Rb Tl K Tl Rb Rb K Tl K Rb Tl, ×4, 14.52, +5.5
Rb K Rb K Tl Rb K Tl Tl K Rb Tl, ×4, 14.52, +5.7
K Rb Tl K Tl Tl Rb Rb Rb K K Tl, ×4, 14.51, +5.8
K Tl Tl K Rb Rb K Tl Rb K Tl Rb, ×4, 14.54, +1.9
K Rb Tl Rb Rb Rb K Tl Tl K K Tl, ×4, 14.51, +5.6
K Rb Rb K Tl Rb K Rb Tl K Tl Tl, ×4, 14.53, +1.6
K Tl Tl K Rb Tl K Rb Tl Rb Rb K, ×4, 14.53, +5.4
K Rb Rb Rb K Tl K Tl Tl K Rb Tl, ×4, 14.50, +5.7
K Rb Tl Rb Tl Tl K Rb Tl K Rb K, ×4, 14.51, +5.4
K Rb Tl K Tl Tl Rb K Rb K Rb Tl, ×4, 14.51, +5.7
Rb Tl Rb K Tl Rb K K Tl K Rb Tl, ×4, 14.52, +5.7
K Rb Rb Rb Tl Tl K Rb Tl K K Tl, ×4, 14.52, +5.6
Rb Rb Tl K Tl Rb K Tl Rb K K Tl, ×4, 14.52, +5.7
K Rb Tl K Rb Rb K Tl Tl Rb K Tl, ×4, 14.52, +5.5
Rb Rb Tl K Rb Rb K Tl K K Tl Tl, ×4, 14.52, +5.5
K Rb Tl K Tl Rb Rb Rb Tl K K Tl, ×4, 14.52, +5.6
K Rb Rb K K Tl K Tl Tl Rb Rb Tl, ×4, 14.51, +5.7
K Tl Tl K Rb Rb K Rb Tl K Tl Rb, ×4, 14.54, +1.6
K Rb Tl K Rb Rb K Rb Tl K Tl Tl, ×4, 14.54, +1.0
Rb Rb Tl K Rb Tl K Rb K K Tl Tl, ×4, 14.53, +5.2
K Tl Rb Rb K Tl K Rb Tl K Tl Rb, ×4, 14.52, +5.7
Rb Rb Tl K K Rb K Tl Rb K Tl Tl, ×4, 14.52, +5.7
K Rb Tl K Rb Tl K Rb Tl Rb K Tl, ×4, 14.52, +5.1
Rb Rb Tl K Tl Rb K K Tl K Rb Tl, ×4, 14.52, +5.5
K Rb Rb K Rb Tl K Tl Tl K Tl Rb, ×4, 14.52, +1.7
K Rb Tl Rb Rb Tl K K Rb K Tl Tl, ×4, 14.52, +5.5
K Tl Rb K Tl Tl K Rb Tl Rb Rb K, ×4, 14.52, +5.6
Rb Rb Rb K Tl Tl K Tl K K Rb Tl, ×4, 14.51, +5.8
Rb Rb Tl K Rb Tl K Tl Rb K Tl K, ×4, 14.53, +5.5
Rb Tl Tl K Rb Tl K Rb Rb K K Tl, ×4, 14.51, +5.7
K Rb Tl Rb Rb Tl K Rb Tl K K Tl, ×4, 14.52, +5.0
K Rb Tl K Tl Tl K Rb Tl Rb K Rb, ×4, 14.51, +5.8
Rb K Tl K Rb Tl K Tl Rb K Rb Tl, ×4, 14.52, +5.6
K Tl Tl K Rb K K Rb Tl Rb Rb Tl, ×4, 14.51, +5.4
K Rb Tl K Rb Tl K Rb Tl K Rb Tl, Pm, ×1, 14.56, 0.0
K Rb Tl K Tl Rb Rb Tl Rb K K Tl, ×4, 14.52, +5.7
K Rb K Rb Rb Tl K Rb Tl K Tl Tl, ×4, 14.51, +5.5
K Tl Tl K Rb Tl K Rb Rb K Tl Rb, ×4, 14.54, +1.0
K Rb Tl K Rb Tl K Rb Rb K Tl Tl, ×4, 14.55, +0.7
Rb K Rb K Tl Tl K Rb Tl K Rb Tl, ×4, 14.52, +5.5
K Tl Rb K Rb Rb K Tl Rb K Tl Tl, ×4, 14.53, +2.2
Rb Rb Tl K Tl Rb K Rb Tl K K Tl, ×4, 14.52, +5.6
K Tl Tl K Rb Tl K Rb K Rb Rb Tl, ×4, 14.52, +5.5
K Rb K K Tl Rb Rb Tl Tl K Rb Tl, ×4, 14.52, +5.4
K Tl K Rb Tl Rb K Rb Tl K Rb Tl, ×4, 14.52, +5.6
K Rb Tl Rb Rb Tl K K Tl K Rb Tl, ×4, 14.52, +5.1
K Tl Rb K Tl Rb K Tl Rb K Tl Rb, Pm, ×1, 14.53, +2.5
Rb K Tl K Rb Rb K Tl Tl K Rb Tl, ×4, 14.52, +5.6
K Tl Rb K Rb Tl K Tl Rb K Rb Tl, ×2, 14.54, +1.8
K Tl Tl Rb Rb Tl K Rb K K Rb Tl, ×4, 14.52, +5.5
K K Tl Rb Rb Tl K Rb Tl K Rb Tl, ×4, 14.52, +5.1
K K Tl K Tl Tl K Rb Tl Rb Rb Rb, ×4, 14.51, +5.7
K Rb Rb K Tl Tl K Rb Tl K Tl Rb, ×4, 14.54, +1.7
K Rb Tl K K Rb K Rb Tl Rb Tl Tl, ×4, 14.51, +5.7
Rb Rb Tl K Tl K K Tl Rb K Rb Tl, ×4, 14.52, +5.5
Rb Tl Rb K Rb Tl K K Tl K Rb Tl, ×4, 14.52, +5.6
Rb Tl Tl K Rb Tl K Rb Rb K Tl K, ×4, 14.52, +5.5
K K Rb K Rb Tl Rb Rb Tl K Tl Tl, ×4, 14.51, +5.7
K Rb K K Tl Rb K Tl Tl Rb Rb Tl, ×4, 14.53, +5.4
Rb Tl Rb K Tl K K Rb Tl K Rb Tl, ×4, 14.52, +5.5
K Tl Rb K Tl Rb K Rb Rb K Tl Tl, ×4, 14.53, +2.2
Rb Rb Tl K Rb Rb K Tl Tl K K Tl, ×4, 14.52, +5.6
K Rb Tl K Tl Rb K Tl Rb K Rb Tl, ×4, 14.54, +1.0
K Tl K K Tl Rb Rb Rb Tl K Rb Tl, ×4, 14.52, +5.5
Rb Tl Tl K Rb Tl K Rb Tl K Rb K, ×4, 14.53, +5.3
Rb Tl Rb K Tl Tl K Rb Tl K K Rb, ×4, 14.52, +5.7
Rb K Tl K Tl Rb K Rb Tl K Rb Tl, ×4, 14.51, +5.6
K Rb Tl K K Tl K Tl Rb Rb Rb Tl, ×4, 14.51, +5.6
K Rb Tl Rb Rb Tl K K Tl K Tl Rb, ×4, 14.52, +5.5
Rb Tl Tl K Rb Tl K K Rb K Tl Rb, ×4, 14.52, +5.7
K Tl K K Rb Tl K Rb Tl Rb Rb Tl, ×4, 14.53, +5.3
K Rb Tl K Rb Tl K Tl Rb Rb Tl K, ×4, 14.52, +5.6
K Tl Tl K Rb Rb K Rb Rb K Tl Tl, ×4, 14.52, +1.7
K Rb Tl K Rb Tl Rb Tl K K Tl Rb, ×4, 14.52, +5.7
K Tl Tl K Rb Rb K K Tl Rb Rb Tl, ×4, 14.51, +5.7
K Rb Tl Rb Tl Rb K K Tl K Rb Tl, ×4, 14.52, +5.5
Rb Tl Tl K Rb K K Rb Tl K Rb Tl, ×4, 14.51, +5.5
K Tl Rb K Rb Tl K Tl Rb K Tl Rb, ×4, 14.54, +1.9
K Tl K Rb Rb Tl K Rb Tl K Rb Tl, ×4, 14.53, +5.3
K Rb Tl K Tl Rb K K Tl Rb Rb Tl, ×4, 14.52, +5.4
K Tl Tl K Rb Tl K Rb K Rb Tl Rb, ×4, 14.52, +5.5
K Rb Tl Rb Rb Tl K Tl Rb K Tl K, ×4, 14.52, +5.4
K Tl Tl K Rb Tl Rb Rb Rb K Tl K, ×4, 14.52, +5.6
K Rb Tl K K Rb K Tl Tl Rb Rb Tl, ×4, 14.52, +5.4
K Rb Tl K Tl Rb K Rb Tl K Rb Tl, ×4, 14.55, +0.7
K Rb K K Rb Tl Rb Tl Rb K Tl Tl, ×4, 14.51, +5.7
K Rb Tl Rb Tl Tl K K Rb K Rb Tl, ×4, 14.51, +5.7
K Rb Rb K Tl Tl Rb Rb Tl K K Tl, ×4, 14.52, +5.6
K Rb Tl Rb Rb K K Rb Tl K Tl Tl, ×4, 14.52, +5.6
K Rb Tl K Rb Tl K Tl Tl Rb Rb K, ×4, 14.51, +5.6
K Tl Tl K Rb Rb K Rb Tl K Rb Tl, ×4, 14.54, +1.0
K Rb Rb Rb Tl K K Tl Tl K Rb Tl, ×4, 14.52, +5.7
K K Tl Rb Rb Rb K Tl Tl K Rb Tl, ×4, 14.52, +5.6

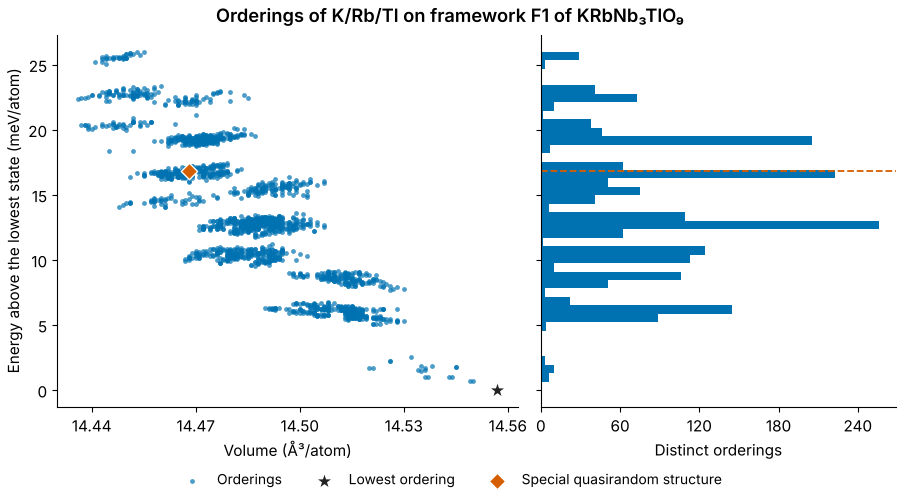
A sample of 2,028 orderings of K/Rb/Tl in the 60-atom cell of framework F1, weighted towards low energies, lies from 0.0 to +26.0 meV/atom once relaxed. The special quasirandom structure lies at +16.8.
